# Inelastic neutron scattering: K3CrB2O6, polymorph S9

The nominal charges in K3CrB2O6 are K +1, Cr +3, B +3 and O -2.

The phonons here are calculated in the learned interatomic potential that was used for the structure search.

A neutron that creates a phonon loses that phonon's energy, so the scattering at each momentum transfer Q maps the spectrum. For one mode of angular frequency ω and eigenvector e, the strength is |Σ b·exp(−Q·U·Q/2)·(Q·e)/√m|²·(n + 1)·ħ/(2ω). Σ runs over the primitive cell's N atoms, b is the natural element's coherent scattering length in pymatgen's table, U the atom's mean square displacement, m its mass and n the mode's occupation. The dynamical matrix is taken at Q with the atoms' positions in its phases, so e already holds the phase factor through which the atoms interfere. S(Q, E) is the sum of the strengths in an energy bin, averaged over the directions of Q, and divided by N and by the bin's width. Modes under 0.1 THz are left out.

## Polymorph S9

The phonons are the learned potential's, from a supercell of 2976 atoms. In each of 40 shells of Q, 0.25 1/Å thick, 100 vectors were drawn at random. The table gives S(Q, E) in thousandths of fm² per meV and atom, averaged over ranges of Q in 1/Å. Empty rows are skipped. Below the optical modes the scattering comes from few of the vectors, and is the least sure. Warming fills the low modes, but its thermal factor also weakens every one-phonon line, so the warm spectrum can lie under the cold one at high energies.

| Energy (meV) | 20 K, Q 0 to 2 | 20 K, Q 2 to 4 | 20 K, Q 4 to 6 | 20 K, Q 6 to 8 | 20 K, Q 8 to 10 | 300 K, Q 2 to 10 |
| --- | --- | --- | --- | --- | --- | --- |
| 0.0 to 2.6 | 0.4 | 5.7 | 14.1 | 17.1 | 28.8 | 99.9 |
| 2.6 to 5.2 | 1.2 | 15.7 | 33.6 | 65.4 | 101.9 | 195.2 |
| 5.2 to 7.8 | 2.7 | 23.1 | 68.1 | 113.0 | 161.7 | 229.7 |
| 7.8 to 10.4 | 3.5 | 25.5 | 73.5 | 125.0 | 176.1 | 173.0 |
| 10.4 to 13.0 | 3.9 | 27.8 | 77.2 | 129.8 | 187.8 | 154.8 |
| 13.0 to 15.6 | 3.3 | 26.0 | 71.3 | 118.4 | 168.3 | 118.2 |
| 15.6 to 18.2 | 2.8 | 18.3 | 48.6 | 84.0 | 120.3 | 76.0 |
| 18.2 to 20.8 | 3.3 | 17.8 | 47.3 | 85.8 | 117.6 | 66.1 |
| 20.8 to 23.4 | 3.5 | 21.2 | 53.6 | 93.3 | 133.0 | 69.0 |
| 23.4 to 26.0 | 3.4 | 18.7 | 50.4 | 84.0 | 130.6 | 62.5 |
| 26.0 to 28.6 | 2.7 | 14.8 | 39.9 | 67.5 | 99.5 | 48.8 |
| 28.6 to 31.2 | 2.1 | 11.8 | 29.1 | 50.7 | 72.6 | 34.1 |
| 31.2 to 33.8 | 3.4 | 16.8 | 43.7 | 74.0 | 107.9 | 49.6 |
| 33.8 to 36.4 | 1.0 | 5.6 | 13.6 | 25.8 | 39.2 | 16.7 |
| 39.1 to 41.7 | 0.0 | 0.2 | 0.5 | 0.6 | 1.0 | 0.5 |
| 41.7 to 44.3 | 1.7 | 5.7 | 25.4 | 35.1 | 56.8 | 24.1 |
| 44.3 to 46.9 | 0.3 | 0.8 | 4.1 | 5.2 | 7.7 | 3.4 |
| 46.9 to 49.5 | 0.5 | 4.1 | 14.5 | 22.3 | 34.2 | 14.3 |
| 49.5 to 52.1 | 0.8 | 8.1 | 26.1 | 38.0 | 63.0 | 24.6 |
| 52.1 to 54.7 | 0.3 | 2.9 | 8.6 | 13.2 | 22.3 | 8.4 |
| 54.7 to 57.3 | 0.4 | 2.2 | 9.0 | 13.1 | 21.1 | 8.0 |
| 57.3 to 59.9 | 0.4 | 1.5 | 7.4 | 10.4 | 16.9 | 6.1 |
| 59.9 to 62.5 | 0.0 | 0.0 | 0.0 | 0.1 | 0.1 | 0.0 |
| 72.9 to 75.5 | 0.9 | 4.7 | 15.7 | 23.9 | 37.1 | 12.6 |
| 75.5 to 78.1 | 0.7 | 3.5 | 12.9 | 20.7 | 32.2 | 11.5 |
| 78.1 to 80.7 | 0.5 | 2.8 | 11.2 | 18.2 | 26.1 | 9.8 |
| 80.7 to 83.3 | 0.2 | 1.4 | 5.9 | 8.7 | 12.7 | 4.8 |
| 83.3 to 85.9 | 0.4 | 1.6 | 5.7 | 9.2 | 14.4 | 5.0 |
| 85.9 to 88.5 | 0.6 | 2.2 | 8.2 | 13.1 | 17.9 | 6.8 |
| 88.5 to 91.1 | 0.0 | 0.1 | 0.2 | 0.4 | 0.8 | 0.2 |
| 91.1 to 93.7 | 0.2 | 5.0 | 14.0 | 23.3 | 36.2 | 13.1 |
| 93.7 to 96.3 | 0.2 | 4.8 | 13.6 | 23.3 | 35.6 | 12.2 |
| 109.3 to 112.0 | 1.1 | 3.1 | 10.0 | 18.5 | 23.5 | 8.3 |
| 112.0 to 114.6 | 1.0 | 3.0 | 9.8 | 18.3 | 24.2 | 9.1 |
| 135.4 to 138.0 | 0.1 | 2.5 | 2.8 | 8.0 | 11.1 | 3.8 |
| 138.0 to 140.6 | 0.2 | 2.9 | 3.9 | 9.9 | 11.6 | 4.5 |
| 151.0 to 153.6 | 0.3 | 4.9 | 6.1 | 16.7 | 21.7 | 8.4 |
| 153.6 to 156.2 | 0.0 | 0.1 | 0.1 | 0.3 | 0.6 | 0.2 |
| 169.2 to 171.8 | 0.1 | 1.0 | 1.0 | 3.0 | 4.4 | 1.6 |
| 171.8 to 174.4 | 0.3 | 3.7 | 4.4 | 11.3 | 15.9 | 5.9 |
| 174.4 to 177.0 | 0.0 | 0.0 | 0.0 | 0.1 | 0.1 | 0.0 |
| 177.0 to 179.6 | 0.1 | 0.8 | 1.0 | 2.3 | 3.8 | 1.2 |
| 179.6 to 182.2 | 0.3 | 3.5 | 4.4 | 10.4 | 15.1 | 5.4 |
| 182.2 to 184.9 | 0.0 | 0.1 | 0.1 | 0.2 | 0.3 | 0.1 |

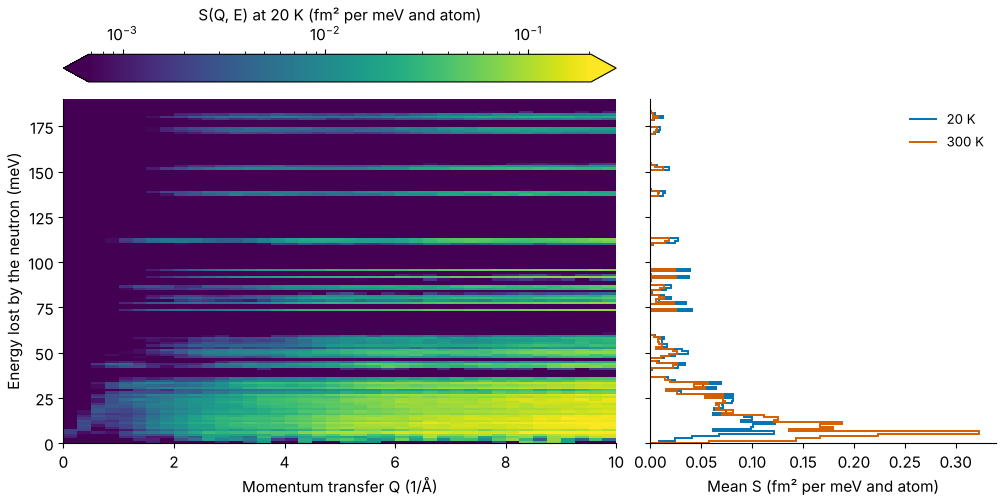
The coherent one-phonon scattering by a powder of S9 at 20 K (left, on a logarithmic scale), and its mean over Q from 2 to 10 1/Å at two temperatures (right). The speckle comes from sampling 100 vectors in each shell of Q.

These are the peaks of the mean spectrum at 20 K. A peak is a bin, 1.30 meV wide, that stands over three combined standard errors above the dip between it and any higher one. The search starts after the first bin that lies wholly above 0.1 THz, and at most the ten highest are listed.

| Energy (meV) | THz | S (fm² per meV and atom) | Standard error of S over ten batches of directions |
| --- | --- | --- | --- |
| 5.9 | 1.42 | 0.1216 | ±0.0033 |
| 11.1 | 2.68 | 0.1226 | ±0.0019 |
| 13.7 | 3.31 | 0.0996 | ±0.0007 |
| 17.6 | 4.25 | 0.0739 | ±0.0006 |
| 24.1 | 5.82 | 0.0808 | ±0.0010 |
| 26.7 | 6.45 | 0.0811 | ±0.0012 |
| 30.6 | 7.40 | 0.0640 | ±0.0008 |
| 33.2 | 8.03 | 0.0691 | ±0.0011 |
| 73.5 | 17.78 | 0.0407 | ±0.0004 |
| 95.7 | 23.14 | 0.0386 | ±0.0006 |

## Limits

As a test, six supercells were drawn from the harmonic phonons' own distribution of displacements, with zero-point motion. This is the rms force that the harmonic constants miss in them, as a share of the whole, at the first of 100, 300 and 600 K where it passes 40%. The test's supercell is smaller than the phonons', and has harmonic constants of its own. A large share need not shift an element's mean frequency much.

| T (K) | All atoms of S9 | B | O | K | Cr |
| --- | --- | --- | --- | --- | --- |
| 600 | 34% | 27% | 37% | 46% | 28% |

The bars cover the sampling alone. Incoherent scattering, absorption, scattering by several phonons and the modes' widths are left out, as is which Q and E an instrument can reach. For K in S9 46% of the rms force isn't harmonic at 600 K, so that element's motion is rough from there. No separate long-range electric term is added to the phonons, so the splitting of longitudinal from transverse optical modes is missing at Γ and rough near it. Neutrons are strongly absorbed by natural B, and that absorption is left out. The potential has no spins, and magnetic scattering is left out.
